# The search for the structures of TbPrHf2F14

The nominal charges in TbPrHf2F14 are Tb +3, Pr +3, Hf +4 and F -1. A search relaxed 32067 starts, in cells of up to 54 atoms, and found 2727 distinct states, numbered from the lowest. These energies come from a learned interatomic potential, not from DFT, and are for static structures at zero pressure. They are in meV per atom above the lowest state. A structure is given by its space group, its conventional cell in Å and degrees, and one atom of each site, with its Wyckoff position and fractional coordinates. Wave vectors and meshes refer to the primitive cell that was calculated, which isn't always the one printed. An atom's neighbours are those within 1.2 times the distance of its nearest, with each distance scaled by the two atoms' covalent radii, and any within the sum of those radii.

## The course of the search

Of the states, 15 lie within 5 meV/atom of the lowest, 61 within 10, 752 within 25, 1789 within 50 and 2726 within 100. After the first search, 3 more lineages each began from starts of their own, and then all were merged. Before the merger the first search ended at 0.0 meV/atom, and the others at 0.0, 0.0 and +2.1. No start reached the lowest state directly: it came from changing or reordering another. Within 50 meV/atom of it, starts reached 1788 states, 1240 of them only once and 220 twice. By the Chao1 estimate about 3476 more in that range were missed.

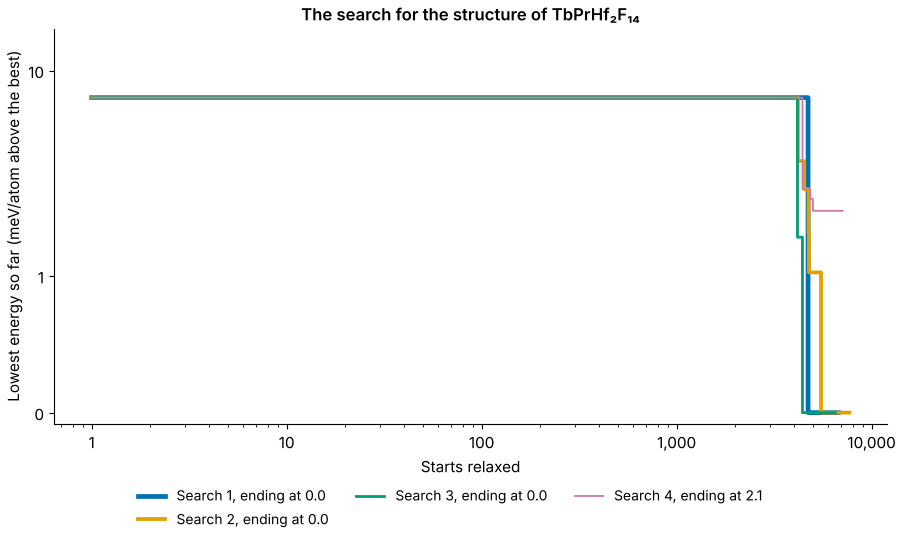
The lowest energy against the number of starts in 4 independent searches, which ended at 0.0, 0.0, 0.0 and 2.1 meV/atom above the lowest state. They were then merged, and 3,960 more starts, not shown, found nothing lower. The energy axis is linear up to 1 meV/atom and logarithmic above.

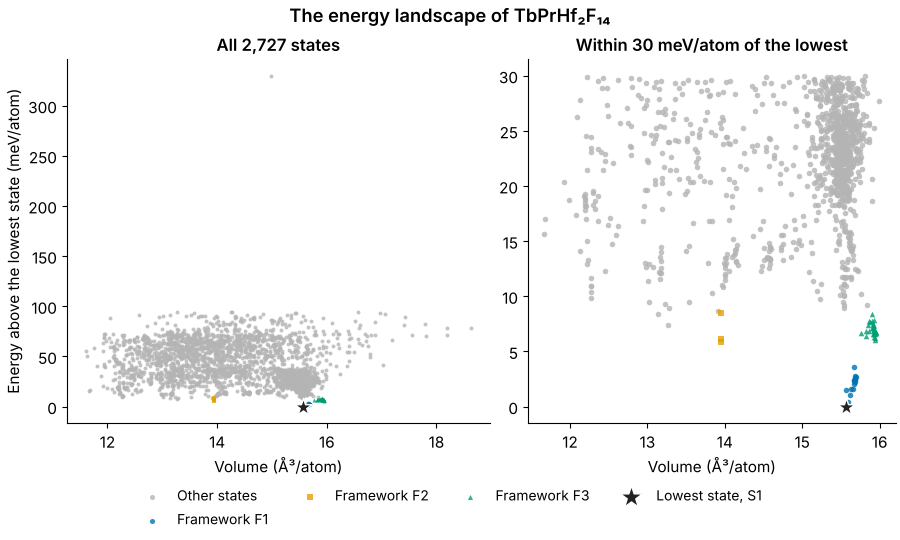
The energy and volume of the 2,727 states that the search relaxed fully, of which 1,085 lie within 30 meV/atom of the lowest. The lowest, S1, has space group P21 and 15.57 Å³/atom. Only the lower starts were followed to the end, so high states are under-counted. A framework's colour marks any state that loosely matches its geometry, in a cell of any size.

## The low-lying structures

S1, with 36 atoms in the cell that was calculated:
P21; a 9.116, b 5.665, c 11.353, α 90.0, β 107.1, γ 90.0
Tb 2a 0.331 0.534 0.516
Pr 2a 0.172 0.019 0.985
Hf 2a 0.022 0.034 0.299
Hf 2a 0.482 0.523 0.212
F 2a 0.622 0.734 0.336
F 2a 0.547 0.359 0.517
F 2a 0.333 0.516 0.310
F 2a 0.422 0.729 0.700
F 2a 0.060 0.673 0.019
F 2a 0.368 0.005 0.886
F 2a 0.167 0.040 0.197
F 2a 0.384 0.805 0.115
F 2a 0.130 0.760 0.398
F 2a 0.338 0.327 0.081
F 2a 0.167 0.240 0.425
F 2a 0.074 0.825 0.791
F 2a 0.885 0.824 0.173
F 2a 0.867 0.044 0.392
Tb has 8 F at 2.21–2.35 Å; Pr has 8 F at 2.27–2.43 Å; Hf has 6 F at 1.99–2.01 Å.
Volume 15.57 Å³/atom. Energy 0.0 meV/atom.
By those neighbours, the Tb polyhedra share corners with one another and form chains; the Pr polyhedra share corners with one another and form chains; no two Hf share an anion. All the bonds between cations and anions together form a three-dimensional network.

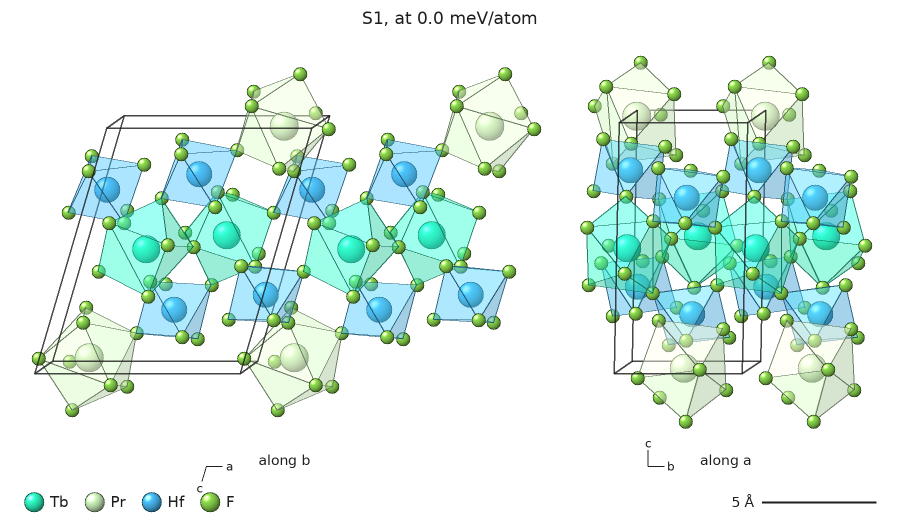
S1, at 0.0 meV/atom, seen along b (left) and along a (right), with its conventional cell outlined. Polyhedra are drawn round Tb, Pr and Hf.

S2, with 36 atoms in the cell that was calculated:
P-1; a 5.675, b 9.125, c 11.338, α 72.9, β 89.9, γ 89.9
Tb 2i 0.241 0.422 0.266
Pr 2i 0.743 0.079 0.235
Hf 2i 0.754 0.236 0.542
Hf 2i 0.256 0.276 0.954
F 2i 0.914 0.306 0.233
F 2i 0.404 0.202 0.268
F 2i 0.047 0.908 0.329
F 2i 0.021 0.623 0.146
F 2i 0.050 0.134 0.079
F 2i 0.541 0.578 0.173
F 2i 0.550 0.180 0.042
F 2i 0.541 0.371 0.416
F 2i 0.727 0.877 0.140
F 2i 0.235 0.614 0.361
F 2i 0.764 0.085 0.446
F 2i 0.259 0.419 0.058
F 2i 0.524 0.868 0.362
F 2i 0.046 0.331 0.452
Tb has 8 F at 2.20–2.37 Å; Pr has 8 F at 2.28–2.42 Å; Hf has 6 F at 1.99–2.01 Å.
Volume 15.59 Å³/atom. Energy +0.4 meV/atom.
By those neighbours, no two Tb share an anion; no two Pr share an anion; no two Hf share an anion. All the bonds between cations and anions together form a three-dimensional network.

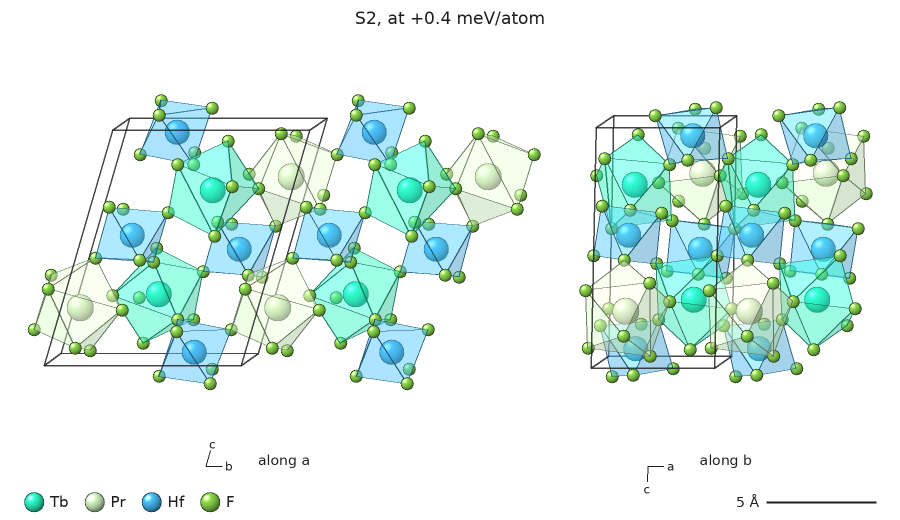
S2, at +0.4 meV/atom, seen along a (left) and along b (right), with its conventional cell outlined. Polyhedra are drawn round Tb, Pr and Hf.

S3, with 36 atoms in the cell that was calculated:
P21; a 8.257, b 5.681, c 12.288, α 90.0, β 102.7, γ 90.0
Tb 2a 0.184 0.709 0.076
Pr 2a 0.188 0.694 0.578
Hf 2a 0.723 0.699 0.153
Hf 2a 0.729 0.707 0.663
F 2a 0.031 0.034 0.032
F 2a 0.254 0.416 0.204
F 2a 0.264 0.934 0.234
F 2a 0.285 0.908 0.941
F 2a 0.475 0.706 0.126
F 2a 0.970 0.691 0.176
F 2a 0.285 0.412 0.978
F 2a 0.959 0.850 0.463
F 2a 0.269 0.477 0.748
F 2a 0.262 0.000 0.711
F 2a 0.282 0.995 0.468
F 2a 0.482 0.698 0.634
F 2a 0.974 0.717 0.684
F 2a 0.287 0.494 0.434
Tb has 8 F at 2.20–2.36 Å; Pr has 8 F at 2.28–2.41 Å; Hf has 6 F at 1.99–2.01 Å.
Volume 15.62 Å³/atom. Energy +1.0 meV/atom.
By those neighbours, the Tb polyhedra share corners with one another and form chains; the Pr polyhedra share corners with one another and form chains; no two Hf share an anion. All the bonds between cations and anions together form a three-dimensional network.

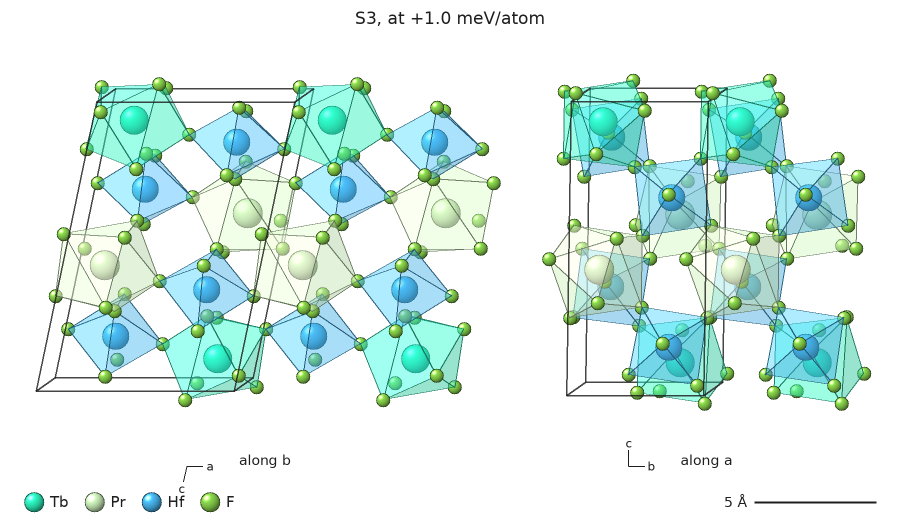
S3, at +1.0 meV/atom, seen along b (left) and along a (right), with its conventional cell outlined. Polyhedra are drawn round Tb, Pr and Hf.

S4, with 36 atoms in the cell that was calculated:
Pc; a 9.115, b 5.669, c 12.280, α 90.0, β 118.0, γ 90.0
Tb 2a 0.191 0.492 0.517
Pr 2a 0.818 0.007 0.986
Hf 2a 0.275 0.994 0.295
Hf 2a 0.727 0.505 0.208
F 2a 0.711 0.302 0.334
F 2a 0.973 0.653 0.519
F 2a 0.974 0.510 0.310
F 2a 0.280 0.296 0.703
F 2a 0.286 0.791 0.670
F 2a 0.720 0.803 0.292
F 2a 0.521 0.024 0.890
F 2a 0.028 0.986 0.198
F 2a 0.732 0.222 0.113
F 2a 0.271 0.269 0.396
F 2a 0.743 0.697 0.077
F 2a 0.257 0.787 0.422
F 2a 0.479 0.517 0.112
F 2a 0.042 0.836 0.983
Tb has 8 F at 2.20–2.38 Å; Pr has 8 F at 2.28–2.41 Å; Hf has 6 F at 1.99–2.01 Å.
Volume 15.56 Å³/atom. Energy +1.5 meV/atom.
By those neighbours, no two Tb share an anion; no two Pr share an anion; no two Hf share an anion. All the bonds between cations and anions together form a three-dimensional network.

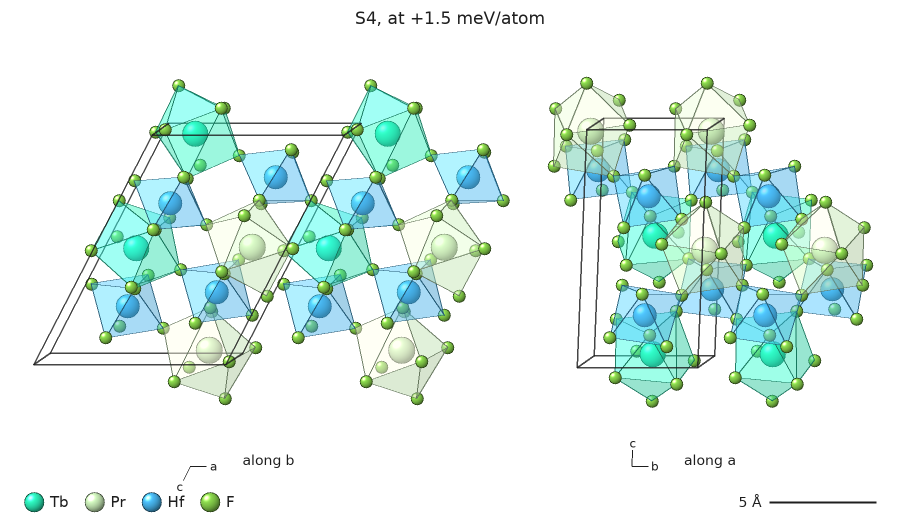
S4, at +1.5 meV/atom, seen along b (left) and along a (right), with its conventional cell outlined. Polyhedra are drawn round Tb, Pr and Hf.

S5, with 36 atoms in the cell that was calculated:
P-1; a 5.691, b 8.264, c 12.271, α 77.2, β 90.0, γ 89.9
Tb 2i 0.258 0.811 0.829
Pr 2i 0.757 0.183 0.674
Hf 2i 0.246 0.273 0.911
Hf 2i 0.746 0.724 0.596
F 2i 0.584 0.959 0.787
F 2i 0.096 0.029 0.719
F 2i 0.957 0.749 0.953
F 2i 0.460 0.265 0.537
F 2i 0.477 0.732 0.989
F 2i 0.981 0.265 0.507
F 2i 0.460 0.710 0.694
F 2i 0.955 0.284 0.818
F 2i 0.248 0.520 0.883
F 2i 0.760 0.478 0.623
F 2i 0.241 0.026 0.930
F 2i 0.732 0.971 0.569
F 2i 0.963 0.717 0.725
F 2i 0.452 0.286 0.778
Tb has 8 F at 2.20–2.38 Å; Pr has 8 F at 2.28–2.41 Å; Hf has 6 F at 1.99–2.01 Å.
Volume 15.63 Å³/atom. Energy +1.6 meV/atom.
By those neighbours, no two Tb share an anion; no two Pr share an anion; no two Hf share an anion. All the bonds between cations and anions together form a three-dimensional network.

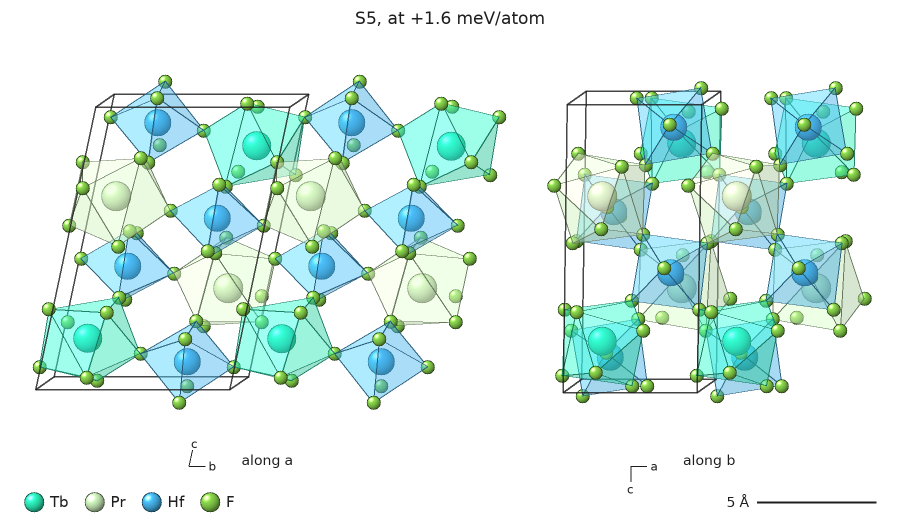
S5, at +1.6 meV/atom, seen along a (left) and along b (right), with its conventional cell outlined. Polyhedra are drawn round Tb, Pr and Hf.

S6, with 54 atoms in the cell that was calculated:
P1; a 5.702, b 9.129, c 16.246, α 88.3, β 90.0, γ 90.0
Tb 0.521 0.674 0.417
Tb 0.025 0.024 0.436
Tb 0.019 0.363 0.104
Pr 0.039 0.695 0.769
Pr 0.524 0.010 0.082
Pr 0.539 0.340 0.748
Hf 0.024 0.439 0.559
Hf 0.536 0.929 0.617
Hf 0.030 0.767 0.233
Hf 0.531 0.265 0.291
Hf 0.036 0.109 0.898
Hf 0.523 0.591 0.958
F 0.832 0.996 0.560
F 0.205 0.811 0.439
F 0.542 0.745 0.554
F 0.842 0.005 0.984
F 0.880 0.466 0.771
F 0.336 0.046 0.953
F 0.332 0.029 0.533
F 0.052 0.925 0.834
F 0.018 0.618 0.627
F 0.732 0.829 0.705
F 0.825 0.545 0.474
F 0.256 0.863 0.682
F 0.300 0.513 0.495
F 0.551 0.111 0.682
F 0.798 0.345 0.223
F 0.188 0.147 0.103
F 0.541 0.085 0.224
F 0.732 0.373 0.618
F 0.708 0.885 0.418
F 0.233 0.345 0.644
F 0.293 0.350 0.213
F 0.019 0.254 0.497
F 0.040 0.947 0.300
F 0.773 0.176 0.366
F 0.793 0.860 0.158
F 0.290 0.168 0.364
F 0.273 0.850 0.157
F 0.521 0.444 0.357
F 0.731 0.687 0.873
F 0.380 0.569 0.746
F 0.518 0.412 0.890
F 0.789 0.679 0.308
F 0.698 0.234 0.080
F 0.296 0.683 0.300
F 0.232 0.657 0.898
F 0.021 0.587 0.166
F 0.039 0.289 0.964
F 0.801 0.524 0.024
F 0.752 0.171 0.835
F 0.323 0.488 0.044
F 0.226 0.211 0.810
F 0.512 0.777 0.019
Tb has 8 F at 2.20–2.38 Å; Pr has 8 F at 2.27–2.44 Å; Hf has 6 F at 1.99–2.01 Å.
Volume 15.65 Å³/atom. Energy +1.6 meV/atom.
By those neighbours, the Tb polyhedra share corners with one another and form isolated groups and chains; the Pr polyhedra share corners with one another and form isolated groups and chains; no two Hf share an anion. All the bonds between cations and anions together form a three-dimensional network.

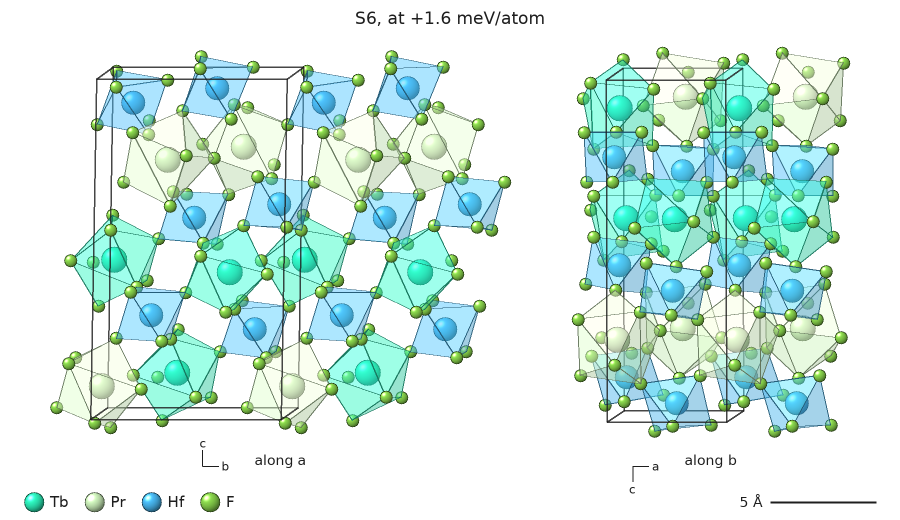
S6, at +1.6 meV/atom, seen along a (left) and along b (right), with its conventional cell outlined. Polyhedra are drawn round Tb, Pr and Hf.

S7, with 54 atoms in the cell that was calculated:
P1; a 5.707, b 11.324, c 13.193, α 83.1, β 90.0, γ 90.0
Tb 0.195 0.426 0.115
Tb 0.696 0.908 0.222
Tb 0.192 0.763 0.446
Pr 0.692 0.571 0.886
Pr 0.707 0.240 0.550
Pr 0.207 0.095 0.781
Hf 0.706 0.213 0.991
Hf 0.204 0.789 0.017
Hf 0.693 0.877 0.649
Hf 0.194 0.458 0.677
Hf 0.704 0.548 0.318
Hf 0.205 0.119 0.343
F 0.873 0.498 0.034
F 0.358 0.496 0.968
F 0.478 0.514 0.745
F 0.954 0.473 0.241
F 0.005 0.539 0.776
F 0.471 0.478 0.229
F 0.970 0.718 0.930
F 0.500 0.297 0.082
F 0.684 0.731 0.749
F 0.204 0.266 0.243
F 0.716 0.358 0.890
F 0.213 0.637 0.111
F 0.473 0.730 0.941
F 0.998 0.269 0.056
F 0.181 0.309 0.775
F 0.548 0.167 0.703
F 0.400 0.201 0.439
F 0.904 0.131 0.896
F 0.924 0.181 0.409
F 0.205 0.934 0.916
F 0.902 0.404 0.612
F 0.405 0.934 0.716
F 0.702 0.401 0.417
F 0.903 0.957 0.740
F 0.683 0.027 0.552
F 0.427 0.153 0.921
F 0.398 0.375 0.585
F 0.047 0.168 0.627
F 0.875 0.838 0.364
F 0.379 0.836 0.307
F 0.443 0.866 0.099
F 0.969 0.815 0.578
F 0.963 0.858 0.103
F 0.492 0.799 0.551
F 0.003 0.037 0.249
F 0.460 0.619 0.401
F 0.700 0.067 0.091
F 0.193 0.606 0.578
F 0.712 0.699 0.223
F 0.210 0.972 0.443
F 0.501 0.064 0.280
F 0.967 0.611 0.397
Tb has 8 F at 2.19–2.38 Å; Pr has 8 F at 2.28–2.44 Å; Hf has 6 F at 1.99–2.01 Å.
Volume 15.68 Å³/atom. Energy +2.1 meV/atom.
By those neighbours, the Tb polyhedra share corners with one another and form isolated groups and chains; the Pr polyhedra share corners with one another and form isolated groups and chains; no two Hf share an anion. All the bonds between cations and anions together form a three-dimensional network.

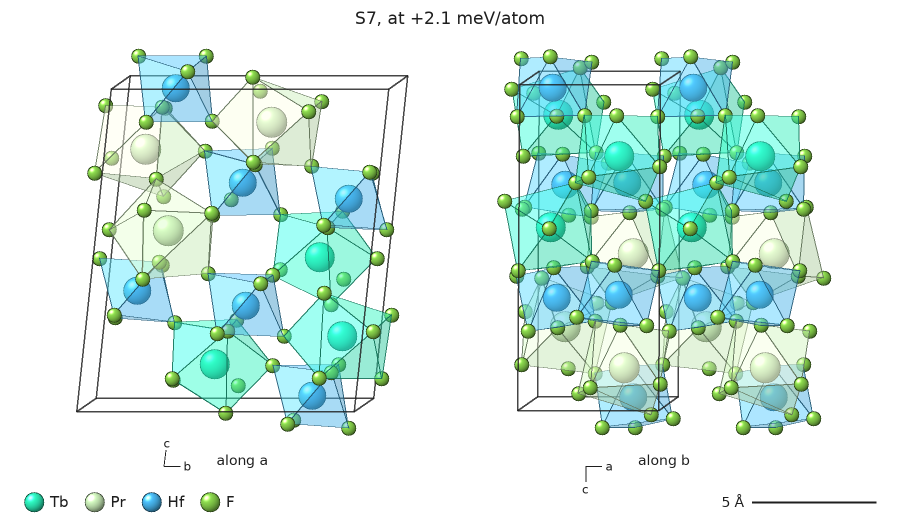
S7, at +2.1 meV/atom, seen along a (left) and along b (right), with its conventional cell outlined. Polyhedra are drawn round Tb, Pr and Hf.

S8, with 54 atoms in the cell that was calculated:
P1; a 5.704, b 9.141, c 16.242, α 88.3, β 90.0, γ 90.0
Tb 0.714 0.992 0.329
Tb 0.195 0.014 0.683
Tb 0.695 0.323 0.999
Pr 0.212 0.344 0.352
Pr 0.700 0.661 0.662
Pr 0.199 0.676 0.018
Hf 0.699 0.241 0.537
Hf 0.199 0.092 0.145
Hf 0.706 0.920 0.869
Hf 0.213 0.764 0.476
Hf 0.711 0.582 0.203
Hf 0.206 0.416 0.813
F 0.038 0.120 0.351
F 0.191 0.273 0.210
F 0.413 0.867 0.390
F 0.902 0.480 0.291
F 0.935 0.831 0.410
F 0.429 0.514 0.266
F 0.910 0.024 0.206
F 0.549 0.211 0.329
F 0.719 0.766 0.267
F 0.227 0.579 0.414
F 0.695 0.064 0.468
F 0.405 0.308 0.480
F 0.415 0.999 0.228
F 0.906 0.341 0.455
F 0.874 0.885 0.659
F 0.365 0.798 0.682
F 0.446 0.502 0.736
F 0.977 0.174 0.603
F 0.966 0.510 0.739
F 0.502 0.137 0.623
F 0.012 0.662 0.560
F 0.468 0.005 0.791
F 0.690 0.426 0.599
F 0.197 0.239 0.745
F 0.717 0.740 0.803
F 0.215 0.942 0.544
F 0.508 0.698 0.533
F 0.973 0.001 0.802
F 0.865 0.538 0.998
F 0.374 0.452 0.022
F 0.474 0.163 0.079
F 0.946 0.836 0.945
F 0.995 0.194 0.060
F 0.465 0.827 0.942
F 0.971 0.331 0.891
F 0.516 0.682 0.117
F 0.694 0.098 0.937
F 0.190 0.909 0.083
F 0.717 0.401 0.137
F 0.216 0.598 0.878
F 0.475 0.338 0.880
F 0.010 0.645 0.148
Tb has 8 F at 2.20–2.37 Å; Pr has 8 F at 2.27–2.43 Å; Hf has 6 F at 1.99–2.01 Å.
Volume 15.68 Å³/atom. Energy +2.2 meV/atom.
By those neighbours, no two Tb share an anion; no two Pr share an anion; no two Hf share an anion. All the bonds between cations and anions together form a three-dimensional network.

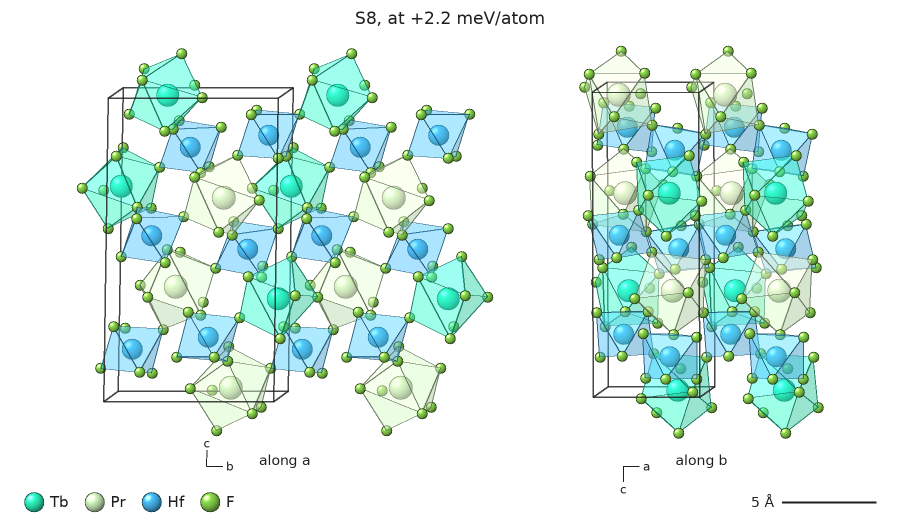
S8, at +2.2 meV/atom, seen along a (left) and along b (right), with its conventional cell outlined. Polyhedra are drawn round Tb, Pr and Hf.

S9, with 54 atoms in the cell that was calculated:
P1; a 5.695, b 9.136, c 16.274, α 88.4, β 90.0, γ 90.0
Tb 0.039 0.692 0.771
Tb 0.022 0.363 0.099
Tb 0.539 0.343 0.750
Pr 0.521 0.672 0.419
Pr 0.025 0.026 0.438
Pr 0.527 0.011 0.079
Hf 0.028 0.438 0.569
Hf 0.540 0.928 0.627
Hf 0.033 0.767 0.228
Hf 0.534 0.266 0.286
Hf 0.040 0.108 0.893
Hf 0.526 0.592 0.953
F 0.831 0.993 0.568
F 0.180 0.797 0.443
F 0.545 0.748 0.561
F 0.839 0.008 0.978
F 0.862 0.476 0.770
F 0.336 0.043 0.950
F 0.334 0.023 0.542
F 0.047 0.922 0.832
F 0.021 0.620 0.634
F 0.745 0.825 0.711
F 0.834 0.540 0.481
F 0.266 0.853 0.693
F 0.309 0.504 0.505
F 0.548 0.113 0.689
F 0.797 0.351 0.218
F 0.191 0.147 0.100
F 0.546 0.085 0.220
F 0.733 0.371 0.627
F 0.682 0.899 0.417
F 0.239 0.341 0.651
F 0.293 0.351 0.209
F 0.017 0.256 0.505
F 0.043 0.945 0.297
F 0.786 0.189 0.361
F 0.794 0.860 0.154
F 0.303 0.169 0.362
F 0.274 0.852 0.152
F 0.516 0.441 0.355
F 0.741 0.688 0.871
F 0.361 0.558 0.750
F 0.520 0.412 0.887
F 0.800 0.680 0.307
F 0.700 0.235 0.076
F 0.300 0.686 0.295
F 0.234 0.661 0.894
F 0.024 0.588 0.161
F 0.043 0.287 0.961
F 0.802 0.523 0.019
F 0.764 0.181 0.828
F 0.325 0.489 0.038
F 0.242 0.211 0.809
F 0.516 0.776 0.015
Tb has 8 F at 2.20–2.38 Å; Pr has 8 F at 2.27–2.44 Å; Hf has 6 F at 1.99–2.01 Å.
Volume 15.68 Å³/atom. Energy +2.3 meV/atom.
By those neighbours, the Tb polyhedra share corners with one another and form isolated groups and chains; the Pr polyhedra share corners with one another and form isolated groups and chains; no two Hf share an anion. All the bonds between cations and anions together form a three-dimensional network.

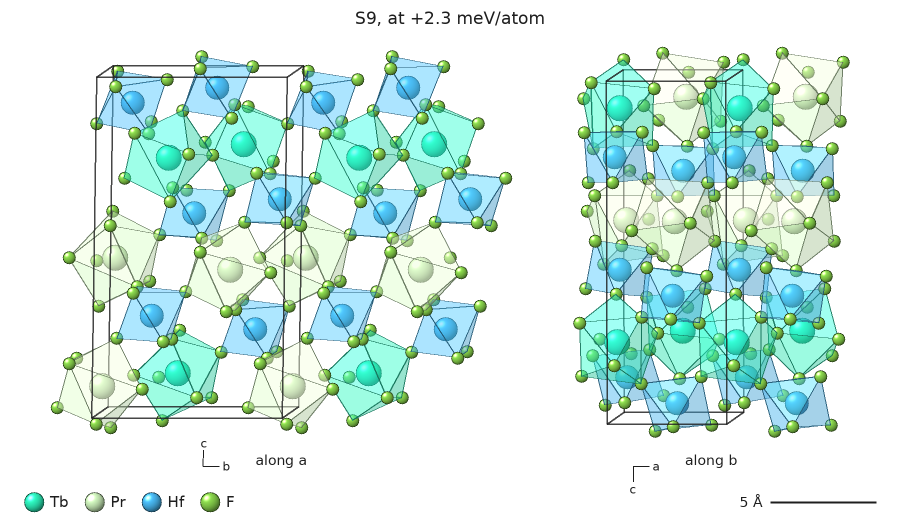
S9, at +2.3 meV/atom, seen along a (left) and along b (right), with its conventional cell outlined. Polyhedra are drawn round Tb, Pr and Hf.

S10, with 54 atoms in the cell that was calculated:
P1; a 5.709, b 8.268, c 18.384, α 77.2, β 90.0, γ 90.0
Tb 0.694 0.315 0.218
Tb 0.197 0.683 0.116
Tb 0.192 0.687 0.781
Pr 0.710 0.312 0.551
Pr 0.210 0.688 0.447
Pr 0.696 0.313 0.884
Hf 0.707 0.776 0.268
Hf 0.203 0.220 0.065
Hf 0.697 0.771 0.608
Hf 0.197 0.228 0.391
Hf 0.704 0.772 0.939
Hf 0.207 0.224 0.729
F 0.879 0.527 0.149
F 0.377 0.473 0.188
F 0.474 0.234 0.324
F 0.947 0.766 0.018
F 0.997 0.248 0.300
F 0.464 0.752 0.020
F 0.958 0.213 0.143
F 0.502 0.788 0.178
F 0.708 0.022 0.253
F 0.192 0.973 0.082
F 0.712 0.528 0.285
F 0.213 0.467 0.050
F 0.464 0.204 0.139
F 0.001 0.783 0.207
F 0.052 0.459 0.523
F 0.552 0.540 0.474
F 0.397 0.241 0.636
F 0.902 0.758 0.360
F 0.923 0.229 0.665
F 0.426 0.769 0.333
F 0.909 0.213 0.454
F 0.410 0.786 0.544
F 0.703 0.017 0.588
F 0.204 0.982 0.410
F 0.688 0.525 0.622
F 0.189 0.474 0.376
F 0.408 0.217 0.478
F 0.907 0.781 0.520
F 0.870 0.535 0.808
F 0.360 0.469 0.852
F 0.449 0.226 0.988
F 0.974 0.766 0.675
F 0.970 0.238 0.983
F 0.495 0.752 0.699
F 0.010 0.209 0.820
F 0.468 0.779 0.858
F 0.688 0.017 0.920
F 0.205 0.976 0.746
F 0.715 0.526 0.955
F 0.212 0.471 0.714
F 0.504 0.213 0.787
F 0.972 0.788 0.867
Tb has 8 F at 2.20–2.39 Å; Pr has 8 F at 2.27–2.42 Å; Hf has 6 F at 1.98–2.01 Å.
Volume 15.67 Å³/atom. Energy +2.4 meV/atom.
By those neighbours, the Tb polyhedra share corners with one another and form isolated groups and chains; the Pr polyhedra share corners with one another and form isolated groups and chains; no two Hf share an anion. All the bonds between cations and anions together form a three-dimensional network.

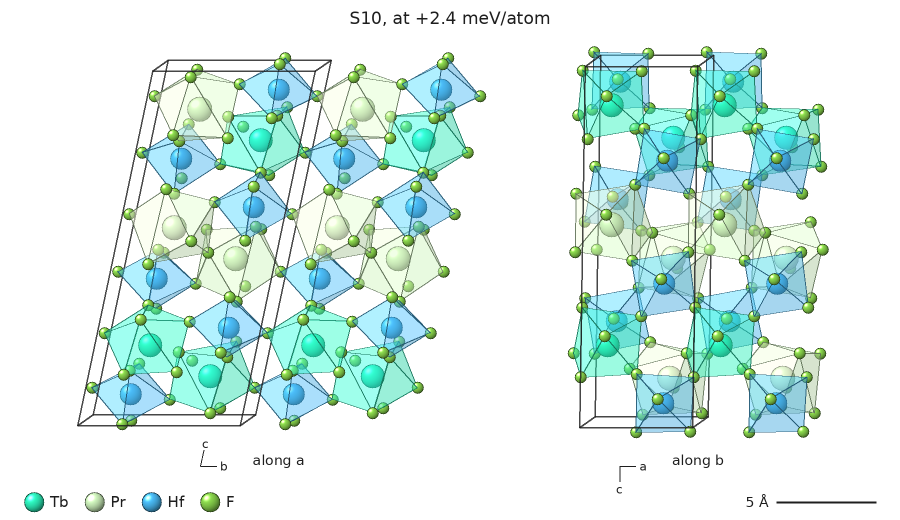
S10, at +2.4 meV/atom, seen along a (left) and along b (right), with its conventional cell outlined. Polyhedra are drawn round Tb, Pr and Hf.

S11, with 54 atoms in the cell that was calculated:
P1; a 5.706, b 11.322, c 13.203, α 96.9, β 90.0, γ 90.0
Tb 0.307 0.427 0.880
Tb 0.290 0.760 0.552
Tb 0.807 0.238 0.448
Pr 0.802 0.572 0.111
Pr 0.791 0.904 0.777
Pr 0.302 0.093 0.220
Hf 0.292 0.784 0.984
Hf 0.794 0.213 0.007
Hf 0.304 0.121 0.649
Hf 0.804 0.543 0.677
Hf 0.295 0.454 0.324
Hf 0.791 0.878 0.350
F 0.133 0.498 0.023
F 0.626 0.500 0.962
F 0.531 0.480 0.749
F 0.067 0.533 0.240
F 0.011 0.465 0.773
F 0.545 0.520 0.242
F 0.023 0.288 0.920
F 0.485 0.702 0.080
F 0.313 0.269 0.749
F 0.793 0.735 0.248
F 0.287 0.636 0.885
F 0.786 0.359 0.108
F 0.517 0.273 0.935
F 0.994 0.734 0.047
F 0.815 0.691 0.776
F 0.452 0.830 0.697
F 0.591 0.799 0.447
F 0.101 0.868 0.887
F 0.070 0.814 0.418
F 0.790 0.066 0.909
F 0.090 0.603 0.610
F 0.595 0.066 0.714
F 0.295 0.601 0.424
F 0.096 0.043 0.742
F 0.311 0.969 0.555
F 0.575 0.845 0.918
F 0.587 0.624 0.590
F 0.964 0.830 0.627
F 0.129 0.166 0.370
F 0.636 0.166 0.305
F 0.563 0.135 0.091
F 0.026 0.185 0.581
F 0.042 0.145 0.090
F 0.504 0.199 0.551
F 0.991 0.959 0.256
F 0.525 0.378 0.410
F 0.295 0.929 0.086
F 0.810 0.396 0.579
F 0.285 0.307 0.225
F 0.788 0.028 0.447
F 0.497 0.932 0.286
F 0.018 0.393 0.396
Tb has 8 F at 2.19–2.37 Å; Pr has 8 F at 2.28–2.43 Å; Hf has 6 F at 1.99–2.01 Å.
Volume 15.68 Å³/atom. Energy +2.4 meV/atom.
By those neighbours, no two Tb share an anion; no two Pr share an anion; no two Hf share an anion. All the bonds between cations and anions together form a three-dimensional network.

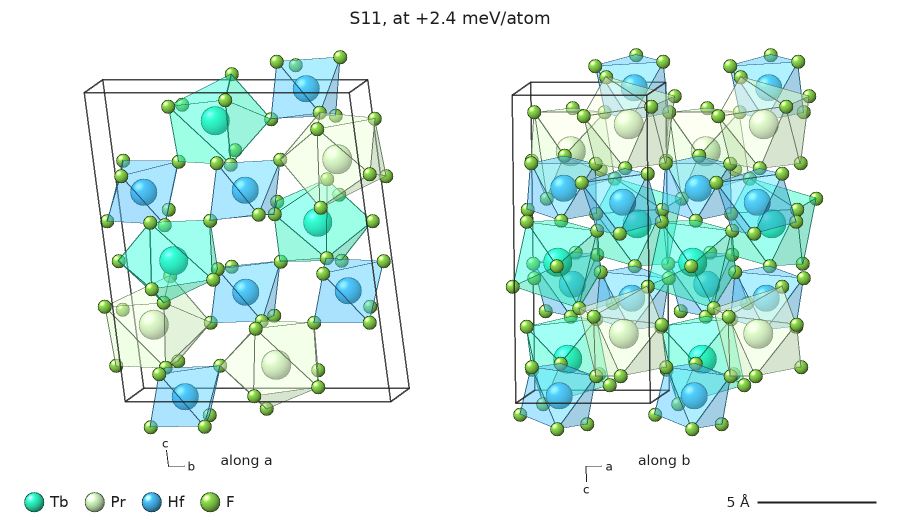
S11, at +2.4 meV/atom, seen along a (left) and along b (right), with its conventional cell outlined. Polyhedra are drawn round Tb, Pr and Hf.

S12, with 54 atoms in the cell that was calculated:
P1; a 5.706, b 11.334, c 13.190, α 83.1, β 90.0, γ 89.9
Tb 0.209 0.094 0.779
Tb 0.698 0.907 0.221
Tb 0.194 0.763 0.448
Pr 0.692 0.572 0.884
Pr 0.196 0.426 0.112
Pr 0.708 0.239 0.551
Hf 0.709 0.208 0.983
Hf 0.205 0.793 0.013
Hf 0.695 0.880 0.651
Hf 0.197 0.455 0.677
Hf 0.706 0.550 0.322
Hf 0.207 0.116 0.344
F 0.853 0.498 0.035
F 0.350 0.499 0.958
F 0.483 0.512 0.743
F 0.956 0.476 0.245
F 0.008 0.535 0.777
F 0.474 0.479 0.234
F 0.975 0.717 0.928
F 0.505 0.292 0.074
F 0.686 0.733 0.749
F 0.205 0.262 0.243
F 0.716 0.357 0.887
F 0.216 0.642 0.108
F 0.478 0.733 0.940
F 0.999 0.264 0.048
F 0.188 0.304 0.773
F 0.534 0.165 0.701
F 0.405 0.199 0.438
F 0.911 0.130 0.886
F 0.930 0.180 0.411
F 0.204 0.938 0.910
F 0.902 0.402 0.614
F 0.409 0.938 0.719
F 0.707 0.401 0.419
F 0.914 0.959 0.740
F 0.685 0.027 0.552
F 0.432 0.147 0.912
F 0.396 0.374 0.583
F 0.044 0.164 0.633
F 0.879 0.838 0.363
F 0.383 0.835 0.309
F 0.439 0.869 0.098
F 0.967 0.816 0.580
F 0.959 0.858 0.099
F 0.490 0.801 0.555
F 0.002 0.036 0.250
F 0.463 0.620 0.406
F 0.705 0.064 0.087
F 0.192 0.604 0.580
F 0.714 0.699 0.224
F 0.212 0.971 0.445
F 0.501 0.063 0.278
F 0.969 0.612 0.401
Tb has 8 F at 2.20–2.38 Å; Pr has 8 F at 2.27–2.44 Å; Hf has 6 F at 1.99–2.01 Å.
Volume 15.68 Å³/atom. Energy +2.6 meV/atom.
By those neighbours, the Tb polyhedra share corners with one another and form isolated groups and chains; the Pr polyhedra share corners with one another and form isolated groups and chains; no two Hf share an anion. All the bonds between cations and anions together form a three-dimensional network.

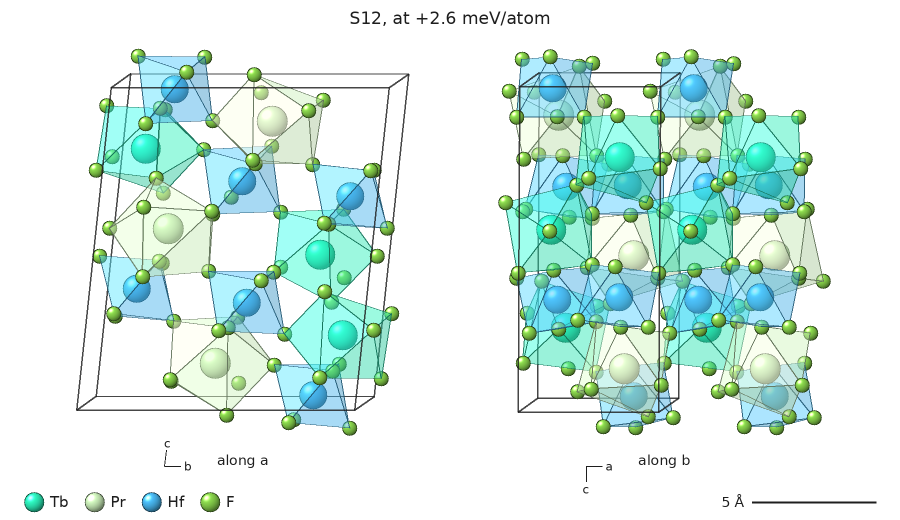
S12, at +2.6 meV/atom, seen along a (left) and along b (right), with its conventional cell outlined. Polyhedra are drawn round Tb, Pr and Hf.

S13, with 54 atoms in the cell that was calculated:
P1; a 5.704, b 8.270, c 18.422, α 102.8, β 90.0, γ 90.0
Tb 0.291 0.315 0.781
Tb 0.790 0.682 0.882
Tb 0.806 0.693 0.556
Pr 0.303 0.319 0.453
Pr 0.307 0.310 0.111
Pr 0.805 0.686 0.217
Hf 0.301 0.775 0.729
Hf 0.800 0.220 0.933
Hf 0.294 0.779 0.399
Hf 0.792 0.230 0.609
Hf 0.292 0.769 0.056
Hf 0.794 0.224 0.271
F 0.968 0.468 0.811
F 0.468 0.530 0.852
F 0.592 0.251 0.700
F 0.086 0.750 0.966
F 0.071 0.235 0.675
F 0.567 0.762 0.988
F 0.089 0.211 0.869
F 0.589 0.784 0.793
F 0.299 0.022 0.746
F 0.796 0.973 0.916
F 0.307 0.528 0.714
F 0.808 0.468 0.948
F 0.584 0.212 0.847
F 0.085 0.784 0.815
F 0.127 0.539 0.529
F 0.638 0.475 0.485
F 0.559 0.229 0.352
F 0.024 0.771 0.662
F 0.038 0.241 0.351
F 0.503 0.755 0.638
F 0.991 0.214 0.519
F 0.536 0.785 0.479
F 0.310 0.024 0.418
F 0.791 0.983 0.592
F 0.284 0.532 0.383
F 0.789 0.476 0.623
F 0.497 0.219 0.549
F 0.030 0.796 0.473
F 0.146 0.537 0.188
F 0.648 0.460 0.138
F 0.523 0.226 0.999
F 0.047 0.775 0.322
F 0.998 0.238 0.024
F 0.527 0.760 0.317
F 0.023 0.216 0.189
F 0.498 0.781 0.145
F 0.296 0.015 0.074
F 0.809 0.978 0.251
F 0.285 0.523 0.040
F 0.783 0.470 0.286
F 0.522 0.206 0.201
F 0.003 0.781 0.119
Tb has 8 F at 2.20–2.39 Å; Pr has 8 F at 2.27–2.43 Å; Hf has 6 F at 1.98–2.01 Å.
Volume 15.69 Å³/atom. Energy +2.6 meV/atom.
By those neighbours, the Tb polyhedra share corners with one another and form isolated groups and chains; the Pr polyhedra share corners with one another and form isolated groups and chains; no two Hf share an anion. All the bonds between cations and anions together form a three-dimensional network.

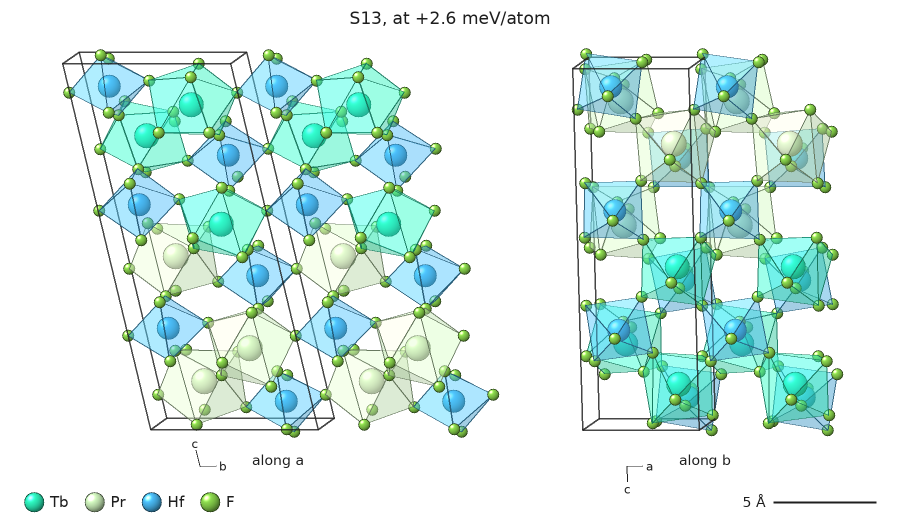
S13, at +2.6 meV/atom, seen along a (left) and along b (right), with its conventional cell outlined. Polyhedra are drawn round Tb, Pr and Hf.

S14, with 54 atoms in the cell that was calculated:
P1; a 5.710, b 8.273, c 18.384, α 77.2, β 90.0, γ 90.0
Tb 0.695 0.308 0.221
Tb 0.712 0.309 0.551
Tb 0.195 0.689 0.778
Pr 0.198 0.682 0.116
Pr 0.211 0.682 0.449
Pr 0.698 0.316 0.882
Hf 0.709 0.771 0.271
Hf 0.207 0.221 0.064
Hf 0.700 0.772 0.606
Hf 0.199 0.223 0.395
Hf 0.706 0.777 0.934
Hf 0.209 0.228 0.724
F 0.863 0.525 0.149
F 0.373 0.461 0.192
F 0.472 0.229 0.326
F 0.945 0.772 0.013
F 0.992 0.241 0.305
F 0.466 0.760 0.014
F 0.974 0.215 0.146
F 0.514 0.786 0.180
F 0.706 0.019 0.255
F 0.191 0.976 0.083
F 0.713 0.524 0.287
F 0.216 0.468 0.046
F 0.478 0.207 0.135
F 0.006 0.781 0.213
F 0.036 0.458 0.523
F 0.548 0.527 0.478
F 0.408 0.249 0.632
F 0.899 0.754 0.364
F 0.929 0.231 0.658
F 0.425 0.765 0.335
F 0.915 0.210 0.461
F 0.410 0.785 0.544
F 0.700 0.020 0.587
F 0.207 0.978 0.413
F 0.694 0.526 0.618
F 0.189 0.469 0.378
F 0.419 0.216 0.480
F 0.909 0.786 0.518
F 0.873 0.537 0.806
F 0.363 0.472 0.850
F 0.444 0.226 0.984
F 0.978 0.769 0.672
F 0.965 0.239 0.984
F 0.501 0.750 0.697
F 0.009 0.213 0.814
F 0.469 0.783 0.854
F 0.691 0.022 0.915
F 0.211 0.980 0.741
F 0.717 0.530 0.951
F 0.212 0.474 0.710
F 0.503 0.218 0.784
F 0.975 0.793 0.862
Tb has 8 F at 2.20–2.39 Å; Pr has 8 F at 2.27–2.42 Å; Hf has 6 F at 1.98–2.01 Å.
Volume 15.68 Å³/atom. Energy +2.8 meV/atom.
By those neighbours, no two Tb share an anion; no two Pr share an anion; no two Hf share an anion. All the bonds between cations and anions together form a three-dimensional network.

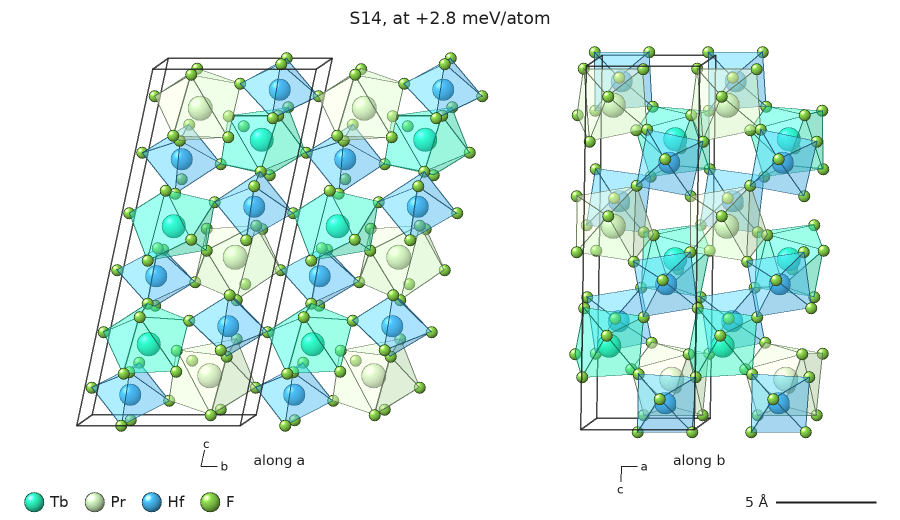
S14, at +2.8 meV/atom, seen along a (left) and along b (right), with its conventional cell outlined. Polyhedra are drawn round Tb, Pr and Hf.

S15, with 54 atoms in the cell that was calculated:
P1; a 5.701, b 11.325, c 13.197, α 96.9, β 90.0, γ 90.0
Tb 0.803 0.573 0.113
Tb 0.791 0.906 0.781
Tb 0.808 0.239 0.450
Pr 0.306 0.429 0.885
Pr 0.291 0.762 0.553
Pr 0.302 0.093 0.222
Hf 0.291 0.787 0.985
Hf 0.795 0.211 0.010
Hf 0.305 0.120 0.652
Hf 0.803 0.546 0.678
Hf 0.294 0.454 0.320
Hf 0.792 0.879 0.345
F 0.126 0.502 0.033
F 0.642 0.502 0.967
F 0.520 0.487 0.745
F 0.048 0.529 0.240
F 0.994 0.464 0.776
F 0.532 0.523 0.231
F 0.013 0.286 0.920
F 0.503 0.704 0.075
F 0.320 0.267 0.750
F 0.794 0.733 0.243
F 0.283 0.641 0.885
F 0.787 0.361 0.107
F 0.509 0.267 0.943
F 0.003 0.729 0.052
F 0.812 0.696 0.775
F 0.466 0.835 0.703
F 0.602 0.797 0.442
F 0.083 0.866 0.891
F 0.075 0.819 0.411
F 0.791 0.065 0.909
F 0.097 0.599 0.614
F 0.594 0.061 0.718
F 0.293 0.601 0.418
F 0.091 0.039 0.742
F 0.314 0.973 0.552
F 0.565 0.851 0.914
F 0.599 0.625 0.584
F 0.955 0.836 0.635
F 0.128 0.164 0.372
F 0.634 0.167 0.308
F 0.577 0.128 0.097
F 0.029 0.184 0.583
F 0.053 0.146 0.089
F 0.509 0.199 0.555
F 0.983 0.962 0.249
F 0.531 0.381 0.404
F 0.295 0.930 0.087
F 0.809 0.397 0.580
F 0.286 0.306 0.222
F 0.788 0.027 0.444
F 0.492 0.930 0.284
F 0.026 0.391 0.396
Tb has 8 F at 2.19–2.39 Å; Pr has 8 F at 2.27–2.41 Å; Hf has 6 F at 1.98–2.02 Å.
Volume 15.67 Å³/atom. Energy +3.6 meV/atom.
By those neighbours, no two Tb share an anion; no two Pr share an anion; no two Hf share an anion. All the bonds between cations and anions together form a three-dimensional network.

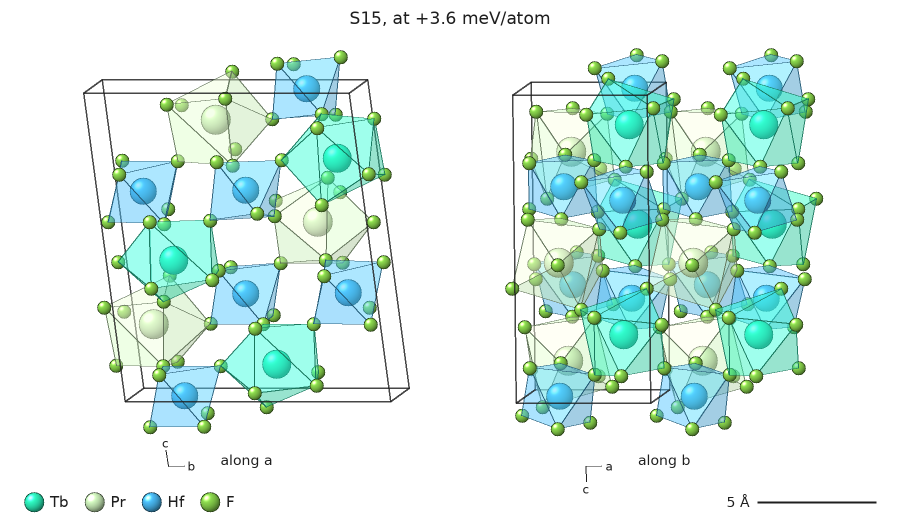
S15, at +3.6 meV/atom, seen along a (left) and along b (right), with its conventional cell outlined. Polyhedra are drawn round Tb, Pr and Hf.

S16, with 36 atoms in the cell that was calculated:
P-1; a 5.377, b 9.867, c 10.316, α 76.6, β 75.2, γ 74.5
Tb 2i 0.633 0.782 0.513
Pr 2i 0.432 0.719 0.987
Hf 2i 0.855 0.498 0.241
Hf 2i 0.086 0.001 0.270
F 2i 0.382 0.870 0.359
F 2i 0.639 0.690 0.165
F 2i 0.876 0.626 0.887
F 2i 0.111 0.123 0.400
F 2i 0.633 0.464 0.110
F 2i 0.388 0.098 0.160
F 2i 0.668 0.342 0.355
F 2i 0.205 0.909 0.102
F 2i 0.709 0.593 0.407
F 2i 0.867 0.605 0.644
F 2i 0.123 0.844 0.853
F 2i 0.124 0.621 0.157
F 2i 0.964 0.814 0.339
F 2i 0.693 0.043 0.390
Tb has 8 F at 2.22–2.66 Å; Pr has 8 F at 2.30–2.63 Å; Hf has 7 F at 2.02–2.15 Å.
Volume 13.95 Å³/atom. Energy +5.9 meV/atom.

S17, with 54 atoms in the cell that was calculated:
P1; a 5.771, b 11.348, c 13.238, α 96.7, β 90.0, γ 90.0
Tb 0.804 0.573 0.117
Tb 0.301 0.093 0.218
Tb 0.801 0.240 0.445
Pr 0.302 0.428 0.887
Pr 0.304 0.760 0.549
Pr 0.804 0.905 0.781
Hf 0.294 0.788 0.992
Hf 0.793 0.212 0.016
Hf 0.293 0.123 0.649
Hf 0.793 0.542 0.675
Hf 0.295 0.452 0.318
Hf 0.794 0.881 0.341
F 0.111 0.499 0.031
F 0.621 0.502 0.978
F 0.577 0.463 0.764
F 0.048 0.526 0.240
F 0.049 0.480 0.756
F 0.525 0.522 0.228
F 0.016 0.285 0.926
F 0.526 0.713 0.077
F 0.301 0.268 0.749
F 0.802 0.730 0.246
F 0.288 0.641 0.893
F 0.789 0.361 0.112
F 0.519 0.268 0.943
F 0.027 0.726 0.067
F 0.054 0.861 0.911
F 0.786 0.690 0.773
F 0.550 0.808 0.419
F 0.801 0.067 0.916
F 0.028 0.811 0.428
F 0.517 0.047 0.736
F 0.007 0.621 0.585
F 0.635 0.832 0.632
F 0.307 0.599 0.415
F 0.020 0.065 0.722
F 0.286 0.975 0.553
F 0.532 0.854 0.904
F 0.511 0.599 0.607
F 0.135 0.832 0.698
F 0.092 0.165 0.349
F 0.591 0.168 0.314
F 0.564 0.135 0.101
F 0.063 0.199 0.563
F 0.038 0.144 0.100
F 0.537 0.189 0.563
F 0.033 0.950 0.255
F 0.537 0.383 0.402
F 0.300 0.938 0.086
F 0.798 0.395 0.576
F 0.291 0.303 0.221
F 0.791 0.029 0.439
F 0.532 0.941 0.262
F 0.035 0.390 0.398
Tb has 8 F at 2.19–2.40 Å; Pr has 8 F at 2.27–2.44 Å; Hf has 6 F at 1.99–2.01 Å.
Volume 15.94 Å³/atom. Energy +6.1 meV/atom.

S18, with 36 atoms in the cell that was calculated:
C2; a 19.053, b 5.376, c 12.524, α 90.0, β 128.5, γ 90.0
Tb 4c 0.897 0.535 0.763
Pr 4c 0.898 0.468 0.264
Hf 4c 0.116 0.028 0.988
Hf 4c 0.118 0.973 0.482
F 4c 0.863 0.750 0.098
F 4c 0.175 0.203 0.919
F 4c 0.009 0.109 0.649
F 4c 0.991 0.872 0.860
F 4c 0.032 0.334 0.862
F 4c 0.376 0.236 0.897
F 4c 0.599 0.730 0.109
F 4c 0.254 0.539 0.844
F 4c 0.879 0.262 0.408
F 4c 0.098 0.775 0.599
F 4c 0.823 0.807 0.592
F 4c 0.136 0.257 0.395
F 4c 0.039 0.662 0.358
F 4c 0.752 0.960 0.349
Tb has 8 F at 2.23–2.56 Å; Pr has 8 F at 2.29–2.72 Å; Hf has 7 F at 2.02–2.15 Å.
Volume 13.95 Å³/atom. Energy +6.1 meV/atom.

S19, with 54 atoms in the cell that was calculated:
P1; a 5.767, b 9.179, c 16.267, α 91.7, β 90.0, γ 90.0
Tb 0.299 0.345 0.659
Tb 0.798 0.991 0.678
Tb 0.301 0.677 0.987
Pr 0.303 0.012 0.324
Pr 0.802 0.658 0.346
Pr 0.801 0.323 0.008
Hf 0.290 0.756 0.534
Hf 0.791 0.908 0.134
Hf 0.292 0.082 0.859
Hf 0.792 0.249 0.476
Hf 0.291 0.422 0.195
Hf 0.791 0.582 0.803
F 0.135 0.789 0.324
F 0.636 0.881 0.347
F 0.543 0.172 0.401
F 0.049 0.500 0.272
F 0.020 0.154 0.398
F 0.526 0.515 0.270
F 0.023 0.997 0.212
F 0.510 0.664 0.453
F 0.303 0.243 0.260
F 0.804 0.427 0.410
F 0.285 0.934 0.467
F 0.784 0.732 0.203
F 0.526 0.990 0.200
F 0.013 0.682 0.472
F 0.091 0.145 0.662
F 0.592 0.192 0.676
F 0.560 0.491 0.725
F 0.068 0.849 0.614
F 0.036 0.487 0.731
F 0.542 0.847 0.604
F 0.035 0.338 0.549
F 0.518 0.987 0.782
F 0.294 0.576 0.599
F 0.799 0.760 0.737
F 0.289 0.265 0.796
F 0.788 0.068 0.541
F 0.534 0.337 0.543
F 0.016 0.004 0.797
F 0.122 0.467 0.988
F 0.610 0.539 0.008
F 0.549 0.826 0.058
F 0.065 0.168 0.939
F 0.027 0.812 0.059
F 0.540 0.169 0.931
F 0.020 0.671 0.882
F 0.521 0.329 0.118
F 0.297 0.902 0.926
F 0.802 0.088 0.070
F 0.285 0.600 0.127
F 0.786 0.400 0.867
F 0.518 0.658 0.867
F 0.025 0.338 0.130
Tb has 8 F at 2.19–2.40 Å; Pr has 8 F at 2.26–2.45 Å; Hf has 6 F at 1.98–2.01 Å.
Volume 15.94 Å³/atom. Energy +6.2 meV/atom.
By those neighbours, the Tb polyhedra share corners with one another and form isolated groups and chains; the Pr polyhedra share corners with one another and form isolated groups and chains; no two Hf share an anion. All the bonds between cations and anions together form a three-dimensional network.

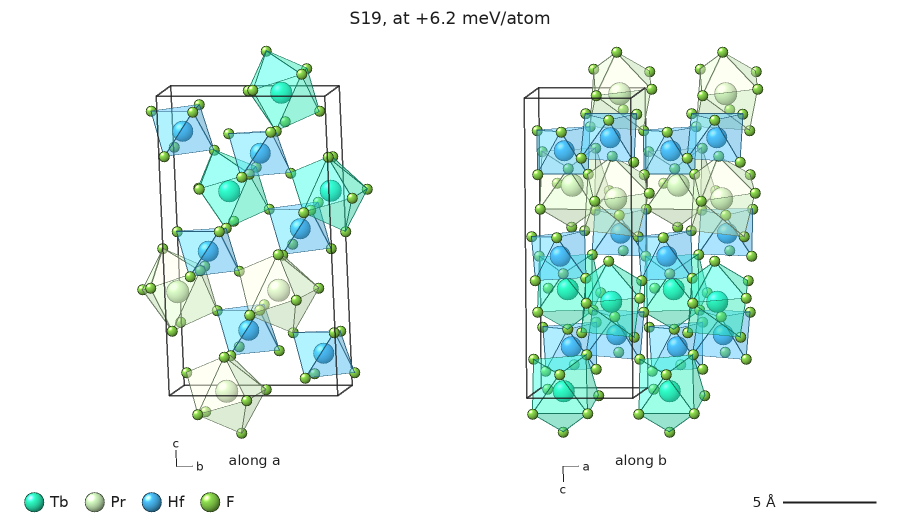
S19, at +6.2 meV/atom, seen along a (left) and along b (right), with its conventional cell outlined. Polyhedra are drawn round Tb, Pr and Hf.

S52, with 54 atoms in the cell that was calculated:
P1; a 5.622, b 11.338, c 13.279, α 97.4, β 90.9, γ 90.9
Tb 0.803 0.906 0.777
Tb 0.313 0.095 0.222
Tb 0.814 0.238 0.448
Pr 0.350 0.432 0.887
Pr 0.767 0.568 0.113
Pr 0.303 0.761 0.550
Hf 0.304 0.793 0.985
Hf 0.814 0.206 0.013
Hf 0.319 0.122 0.652
Hf 0.826 0.545 0.678
Hf 0.291 0.449 0.320
Hf 0.801 0.883 0.342
F 0.048 0.707 0.051
F 0.744 0.500 0.944
F 0.543 0.479 0.740
F 0.082 0.528 0.226
F 0.031 0.467 0.773
F 0.571 0.519 0.258
F 0.066 0.293 0.945
F 0.372 0.499 0.056
F 0.321 0.266 0.754
F 0.799 0.736 0.243
F 0.320 0.642 0.889
F 0.796 0.357 0.109
F 0.558 0.267 0.930
F 0.554 0.731 0.070
F 0.823 0.697 0.774
F 0.469 0.835 0.702
F 0.603 0.798 0.435
F 0.081 0.864 0.892
F 0.084 0.823 0.411
F 0.827 0.065 0.908
F 0.125 0.602 0.619
F 0.608 0.063 0.720
F 0.274 0.595 0.421
F 0.104 0.038 0.740
F 0.329 0.974 0.553
F 0.565 0.864 0.909
F 0.622 0.625 0.584
F 0.961 0.834 0.631
F 0.140 0.167 0.365
F 0.641 0.167 0.303
F 0.561 0.134 0.092
F 0.045 0.184 0.579
F 0.044 0.136 0.103
F 0.530 0.201 0.560
F 0.005 0.965 0.251
F 0.504 0.370 0.413
F 0.291 0.935 0.089
F 0.837 0.400 0.575
F 0.296 0.301 0.221
F 0.793 0.030 0.442
F 0.503 0.937 0.277
F 0.995 0.390 0.381
Tb has 8 F at 2.19–2.39 Å; Pr has 8 F at 2.27–2.45 Å; Hf has 6 F at 1.98–2.01 Å.
Volume 15.54 Å³/atom. Energy +8.9 meV/atom.
By those neighbours, the Tb polyhedra share corners with one another and form isolated groups and chains; the Pr polyhedra share edges with one another and form isolated groups; no two Hf share an anion. All the bonds between cations and anions together form a three-dimensional network.

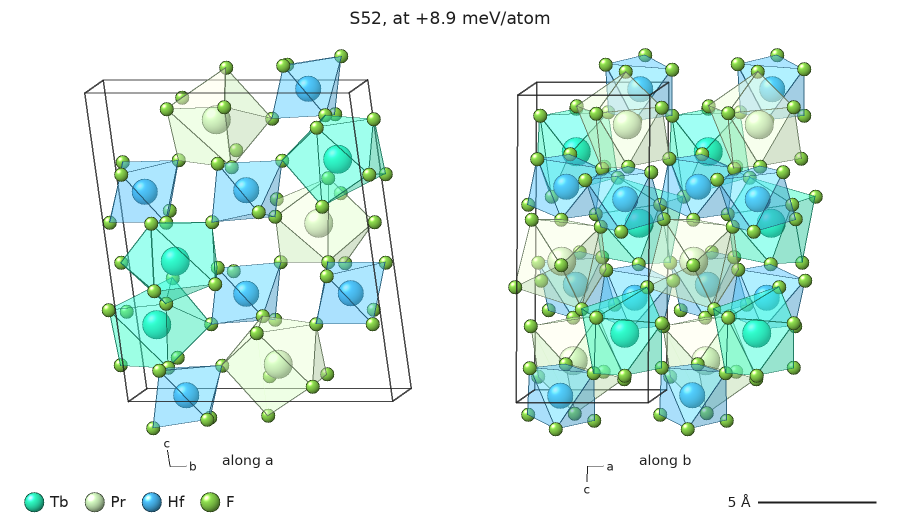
S52, at +8.9 meV/atom, seen along a (left) and along b (right), with its conventional cell outlined. Polyhedra are drawn round Tb, Pr and Hf.

S54, with 36 atoms in the cell that was calculated:
C2; a 8.388, b 8.390, c 16.395, α 90.0, β 98.9, γ 90.0
Tb 4c 0.797 0.921 0.155
Pr 4c 0.201 0.069 0.343
Hf 4c 0.714 0.061 0.386
Hf 4c 0.279 0.918 0.110
F 4c 0.778 0.179 0.112
F 4c 0.496 0.539 0.237
F 4c 0.303 0.925 0.233
F 4c 0.721 0.156 0.893
F 4c 0.243 0.798 0.382
F 4c 0.462 0.399 0.899
F 4c 0.734 0.919 0.012
F 4c 0.685 0.056 0.262
F 4c 0.521 0.908 0.123
F 4c 0.480 0.102 0.385
F 4c 0.291 0.257 0.258
F 4c 0.655 0.830 0.391
F 4c 0.950 0.022 0.394
F 4c 0.746 0.068 0.509
Tb has 8 F at 2.18–2.40 Å; Pr has 8 F at 2.27–2.43 Å; Hf has 6 F at 1.99–2.01 Å.
Volume 15.83 Å³/atom. Energy +9.2 meV/atom.
By those neighbours, no two Tb share an anion; no two Pr share an anion; no two Hf share an anion. All the bonds between cations and anions together form a three-dimensional network.

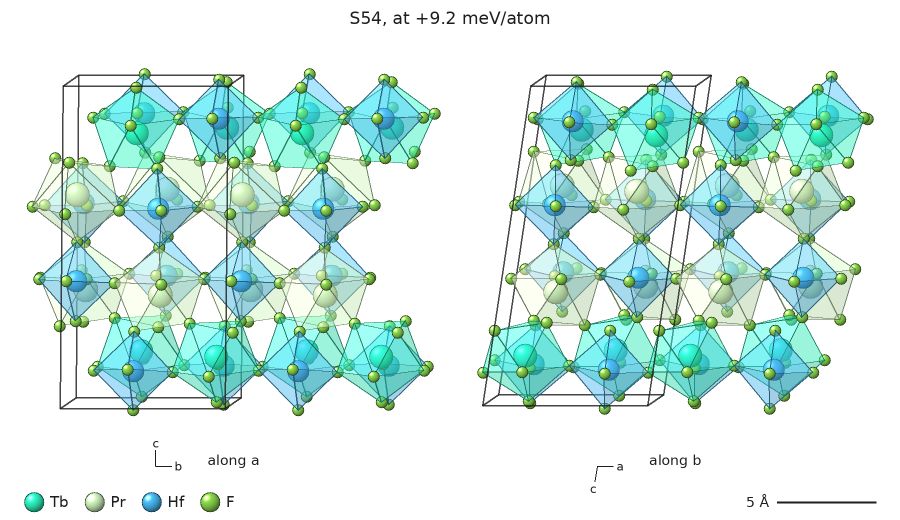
S54, at +9.2 meV/atom, seen along a (left) and along b (right), with its conventional cell outlined. Polyhedra are drawn round Tb, Pr and Hf.

S55, with 54 atoms in the cell that was calculated:
P1; a 5.641, b 8.241, c 18.516, α 102.8, β 90.1, γ 91.2
Tb 0.279 0.315 0.448
Tb 0.778 0.684 0.549
Tb 0.792 0.690 0.222
Pr 0.325 0.318 0.780
Pr 0.743 0.679 0.885
Pr 0.292 0.317 0.119
Hf 0.280 0.775 0.725
Hf 0.789 0.220 0.938
Hf 0.291 0.775 0.396
Hf 0.798 0.223 0.601
Hf 0.270 0.774 0.065
Hf 0.778 0.228 0.276
F 0.348 0.556 0.870
F 0.720 0.442 0.796
F 0.525 0.214 0.669
F 0.050 0.754 0.979
F 0.015 0.245 0.688
F 0.541 0.783 0.997
F 0.049 0.247 0.868
F 0.523 0.805 0.805
F 0.250 0.020 0.747
F 0.819 0.974 0.916
F 0.308 0.528 0.710
F 0.762 0.467 0.954
F 0.546 0.189 0.858
F 0.021 0.747 0.795
F 0.952 0.467 0.479
F 0.449 0.533 0.521
F 0.578 0.249 0.366
F 0.059 0.753 0.639
F 0.058 0.234 0.342
F 0.543 0.774 0.652
F 0.084 0.213 0.537
F 0.583 0.785 0.459
F 0.288 0.023 0.413
F 0.795 0.975 0.582
F 0.294 0.528 0.381
F 0.795 0.471 0.617
F 0.576 0.217 0.516
F 0.079 0.783 0.483
F 0.121 0.543 0.193
F 0.638 0.468 0.147
F 0.528 0.220 0.011
F 0.013 0.769 0.328
F 0.008 0.238 0.024
F 0.496 0.754 0.306
F 0.979 0.216 0.187
F 0.491 0.779 0.151
F 0.277 0.021 0.087
F 0.781 0.979 0.257
F 0.271 0.526 0.047
F 0.775 0.475 0.288
F 0.481 0.215 0.215
F 0.985 0.785 0.131
Tb has 8 F at 2.19–2.37 Å; Pr has 8 F at 2.27–2.44 Å; Hf has 6 F at 1.98–2.01 Å.
Volume 15.54 Å³/atom. Energy +9.2 meV/atom.
By those neighbours, the Tb polyhedra share corners with one another and form isolated groups and chains; the Pr polyhedra share edges with one another and form isolated groups; no two Hf share an anion. All the bonds between cations and anions together form a three-dimensional network.

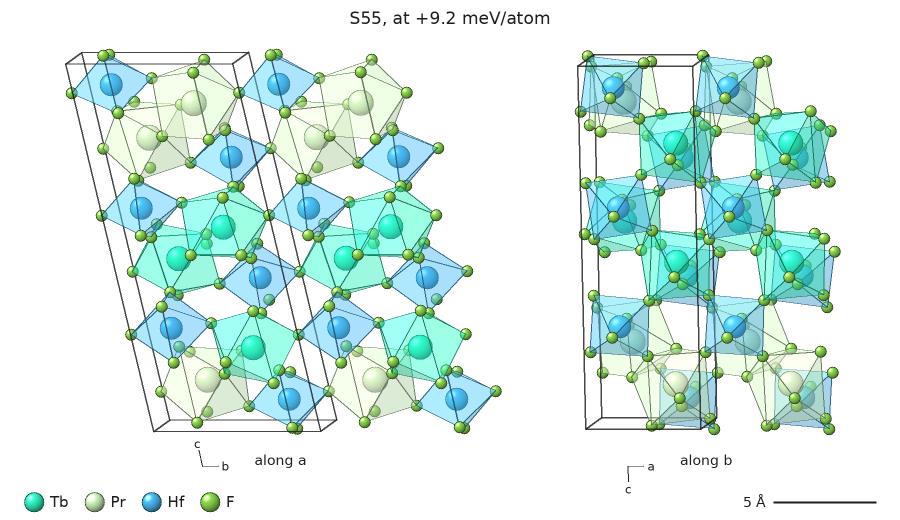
S55, at +9.2 meV/atom, seen along a (left) and along b (right), with its conventional cell outlined. Polyhedra are drawn round Tb, Pr and Hf.

S62, with 54 atoms in the cell that was calculated:
P1; a 5.635, b 9.141, c 16.300, α 88.8, β 89.4, γ 89.0
Tb 0.045 0.311 0.227
Tb 0.030 0.637 0.900
Tb 0.552 0.658 0.249
Pr 0.580 0.321 0.580
Pr 0.002 0.976 0.565
Pr 0.536 0.988 0.921
Hf 0.047 0.566 0.434
Hf 0.536 0.073 0.372
Hf 0.048 0.229 0.772
Hf 0.536 0.730 0.713
Hf 0.047 0.891 0.107
Hf 0.535 0.408 0.046
F 0.803 0.987 0.437
F 0.976 0.225 0.554
F 0.557 0.252 0.441
F 0.846 0.991 0.022
F 0.875 0.527 0.222
F 0.347 0.952 0.050
F 0.299 0.008 0.457
F 0.058 0.079 0.167
F 0.022 0.389 0.364
F 0.757 0.173 0.293
F 0.791 0.503 0.511
F 0.271 0.155 0.305
F 0.284 0.467 0.507
F 0.531 0.890 0.310
F 0.802 0.648 0.782
F 0.192 0.856 0.900
F 0.561 0.910 0.780
F 0.788 0.655 0.363
F 0.604 0.073 0.591
F 0.295 0.647 0.358
F 0.298 0.649 0.792
F 0.064 0.750 0.496
F 0.027 0.049 0.704
F 0.787 0.796 0.634
F 0.837 0.129 0.854
F 0.294 0.828 0.641
F 0.322 0.154 0.837
F 0.519 0.547 0.650
F 0.743 0.308 0.129
F 0.372 0.444 0.247
F 0.528 0.590 0.111
F 0.776 0.313 0.708
F 0.699 0.760 0.927
F 0.279 0.296 0.686
F 0.237 0.343 0.104
F 0.048 0.410 0.837
F 0.051 0.712 0.039
F 0.817 0.471 0.980
F 0.763 0.825 0.171
F 0.337 0.511 0.960
F 0.239 0.784 0.193
F 0.519 0.223 0.984
Tb has 8 F at 2.18–2.37 Å; Pr has 8 F at 2.26–2.44 Å; Hf has 6 F at 1.98–2.02 Å.
Volume 15.54 Å³/atom. Energy +10.0 meV/atom.
By those neighbours, the Tb polyhedra share corners with one another and form isolated groups and chains; the Pr polyhedra share edges with one another and form isolated groups; no two Hf share an anion. All the bonds between cations and anions together form a three-dimensional network.

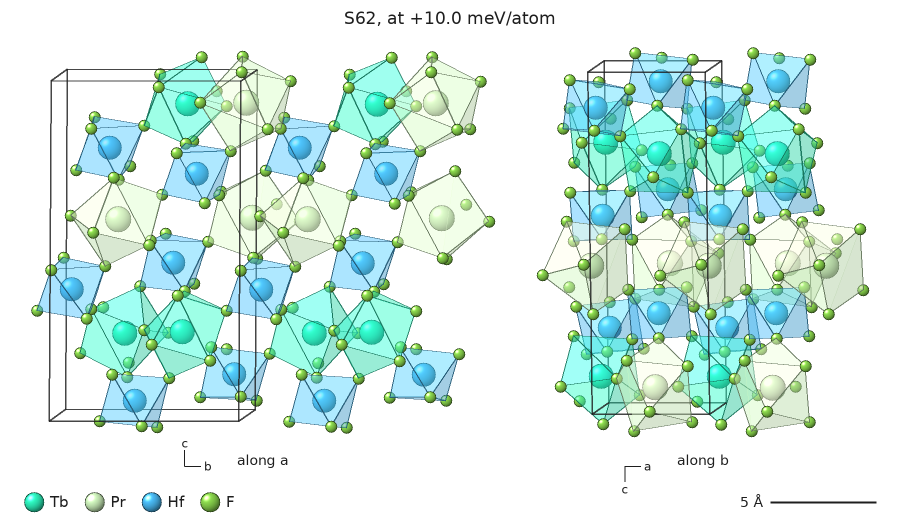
S62, at +10.0 meV/atom, seen along a (left) and along b (right), with its conventional cell outlined. Polyhedra are drawn round Tb, Pr and Hf.

The lowest state's formation energy from the elements is -4.148 eV per atom. It lies at +21.7 meV/atom against the lowest mixture of the competing phases that were tried.
